# Isotope shifts of the vibrations: Cs8Na8LiGaCuAgCl20, polymorph F2

The nominal charges in Cs8Na8LiGaCuAgCl20 are Cs +1, Na +1, Li +1, Ga +1, Cu +1, Ag +1 and Cl -1.

The state of this polymorph that was run is F2-1.

The modes are from r²SCAN+rVV10, in our DFT code.

Changing an isotope changes the masses and leaves the force constants alone, so the shifts show which atoms each line belongs to. The dynamical matrix was built again from the force constants that were calculated for the vibrations at Γ, with each of the elements below in turn given another mass, and modes were paired by the overlap of their eigenvectors. A star marks a pair whose squared overlap is under 0.7, where the new mass mixes neighbouring modes and the shift means little. The masses are physical constants.

| Element | Usual mass (amu) | Substituted mass (amu) |
| --- | --- | --- |
| Li | 6.940 | 6.015 |
| Cl | 35.450 | 36.966 |
| Cu | 63.546 | 64.928 |
| Ga | 69.723 | 70.925 |
| Ag | 107.868 | 108.905 |

| cm⁻¹ | Symmetry | Li's share (%), and shift with ⁶Li (cm⁻¹) | Cl's share (%), and shift with ³⁷Cl (cm⁻¹) | Cu's share (%), and shift with ⁶⁵Cu (cm⁻¹) | Ga's share (%), and shift with ⁷¹Ga (cm⁻¹) | Ag's share (%), and shift with ¹⁰⁹Ag (cm⁻¹) |
| --- | --- | --- | --- | --- | --- | --- |
| 25.7 | A | 0, 0.00 | 22, -0.12 | 7, -0.02 | 2, 0.00 | 10, -0.01 |
| 27.6 | A | 0, 0.00 | 25, -0.14 | 0, 0.00 | 0, 0.00 | 5, -0.01 |
| 32.2 | A | 0, 0.00 | 29, -0.20 | 6, -0.02 | 1, 0.00 | 5, -0.01 |
| 34.3 | A | 0, 0.01 | 26, -0.19 | 2, -0.01 | 2, -0.01 | 12, -0.02 |
| 36.2 | A | 0, 0.00 | 24, -0.18 | 0, 0.00 | 7, -0.02 | 5, -0.01 |
| 38.9 | A | 0, 0.00 | 20, -0.17 | 12, -0.05 | 1, 0.00 | 11, -0.02 |
| 41.5 | A | 0, 0.00 | 15, -0.14 | 3, -0.02 | 4, -0.01 | 6, -0.01 |
| 41.9 | A | 0, 0.01 | 20, -0.18 | 2, -0.01 | 3, -0.01 | 3, -0.01 |
| 44.2 | A | 0, 0.00 | 21, -0.19 | 0, 0.00 | 6, -0.02 | 6, -0.01 |
| 44.9 | A | 0, 0.00 | 21, -0.20 | 8, -0.04 | 1, -0.01 | 3, -0.01 |
| 46.4 | A | 0, 0.01 | 14, -0.14 | 2, -0.01 | 0, 0.00 | 4, -0.01 |
| 48.6 | A | 0, 0.01 | 13, -0.13 | 0, 0.00 | 2, -0.01 | 6, -0.01 |
| 48.9 | A | 0, 0.01 | 18, -0.19 | 1, -0.01 | 3, -0.01 | 8, -0.02 |
| 50.1 | A | 0, 0.00 | 12, -0.12 | 1, -0.01 | 3, -0.01 | 3, -0.01 |
| 52.3 | A | 0, 0.01 | 16, -0.19 | 2, -0.01 | 2, -0.01 | 7, -0.02 |
| 52.9 | A | 0, 0.01 | 16, -0.18 | 10, -0.06 | 2, -0.01 | 12, -0.03 |
| 54.1 | A | 0, 0.00 | 11, -0.13 | 4, -0.02 | 4, -0.02 | 10, -0.02 |
| 54.9 | A | 0, 0.01 | 18, -0.21 | 8, -0.05 | 5, -0.03 | 7, -0.02 |
| 56.1 | A | 0, 0.01 | 21, -0.25 | 7, -0.05 | 2, -0.01 | 4, -0.01 |
| 56.8 | A | 0, 0.01 | 24, -0.29 | 17, -0.10 | 3, -0.01 | 7, -0.02 |
| 57.8 | A | 0, 0.00 | 22, -0.27 | 11, -0.07 | 1, 0.00 | 5, -0.01 |
| 59.5 | A | 0, 0.00 | 15, -0.19 | 7, -0.04 | 2, -0.01 | 3, -0.01 |
| 61.6 | A | 0, 0.02 | 19, -0.27 | 4, -0.03 | 8, -0.04 | 3, -0.01 |
| 62.1 | A | 1, 0.04 | 27, -0.34 | 3, -0.02 | 0, 0.00 | 1, 0.00 |
| 63.5 | A | 0, 0.01 | 24, -0.32 | 7, -0.05 | 7, -0.04 | 10, -0.03 |
| 65.3 | A | 0, 0.00 | 11, -0.16 | 3, -0.02 | 4, -0.02 | 0, 0.00 |
| 67.3 | A | 0, 0.01 | 16, -0.25 | 13, -0.09 | 3, -0.01 | 4, -0.01 |
| 68.1 | A | 0, 0.00 | 28, -0.38 | 1, 0.00 | 1, -0.01 | 8, -0.03 |
| 70.5 | A | 0, 0.01 | 45, -0.67 | 11, -0.09 | 2, -0.01 | 8, -0.03 |
| 72.5 | A | 0, 0.00 | 43, -0.64 | 2, -0.02 | 5, -0.03 | 5, -0.02 |
| 74.1 | A | 0, 0.00 | 44, -0.71 | 1, -0.01 | 17, -0.11 | 3, -0.01 |
| 75.1 | A | 0, 0.01 | 44, -0.68 | 14, -0.12 | 1, -0.01 | 5, -0.02 |
| 76.7 | A | 0, 0.01 | 44, -0.72 | 10, -0.08 | 5, -0.03 | 4, -0.02 |
| 78.7 | A | 0, 0.00 | 46, -0.77 | 0, 0.00 | 1, -0.01 | 2, -0.01 |
| 80.0 | A | 0, 0.01 | 37, -0.62 | 11, -0.09 | 1, -0.01 | 5, -0.02 |
| 81.2 | A | 0, 0.02 | 52, -0.88 | 7, -0.05 | 1, -0.01 | 2, -0.01 |
| 82.9 | A | 0, 0.01 | 52, -0.91 | 1, -0.01 | 3, -0.02 | 1, -0.01 |
| 83.9 | A | 1, 0.05 | 60, -1.05 | 2, -0.02 | 0, 0.00 | 1, 0.00 |
| 87.1 | A | 0, 0.03 | 66, -1.21 | 1, -0.01 | 3, -0.02 | 1, -0.01 |
| 87.7 | A | 1, 0.05 | 64, -1.16 | 2, -0.01 | 2, -0.01 | 1, 0.00 |
| 90.2 | A | 0, 0.00 | 68, -1.28 | 1, -0.01 | 6, -0.04 | 2, -0.01 |
| 90.5 | A | 0, 0.02 | 60, -1.14 | 0, 0.00 | 0, 0.00 | 1, 0.00 |
| 92.0 | A | 0, 0.01 | 66, -1.28 | 0, 0.00 | 1, -0.01 | 1, -0.01 |
| 93.8 | A | 0, 0.01 | 59, -1.16 | 1, -0.01 | 1, -0.01 | 1, 0.00 |
| 94.5 | A | 0, 0.01 | 73, -1.44 | 1, -0.01 | 1, -0.01 | 0, 0.00 |
| 97.5 | A | 0, 0.00 | 73, -1.50 | 1, -0.01 | 2, -0.02 | 1, 0.00 |
| 98.2 | A | 1, 0.05 | 70, -1.43 | 0, 0.00 | 0, 0.00 | 2, -0.01 |
| 99.5 | A | 1, 0.04 | 63, -1.31 | 0, 0.00 | 2, -0.02 | 0, 0.00 |
| 100.5 | A | 0, 0.01 | 63, -1.32 | 0, 0.00 | 0, 0.00 | 0, 0.00 |
| 102.0 | A | 0, 0.03 | 63, -1.36 | 1, -0.01 | 1, -0.01 | 0, 0.00 |
| 103.6 | A | 1, 0.04 | 67, -1.44 | 0, 0.00 | 0, 0.00 | 3, -0.01 |
| 104.9 | A | 0, 0.02 | 62, -1.36 | 0, 0.00 | 0, 0.00 | 2, -0.01 |
| 106.0 | A | 0, 0.02 | 72, -1.57 | 0, 0.00 | 0, 0.00 | 1, 0.00 |
| 109.3 | A | 0, 0.01 | 65, -1.61* | 1, -0.01 | 1, -0.01 | 0, 0.00 |
| 109.8 | A | 0, 0.02 | 82, -1.74* | 1, -0.02 | 2, -0.01 | 2, -0.01 |
| 111.0 | A | 1, 0.06 | 64, -1.48 | 0, 0.00 | 2, -0.02 | 0, 0.00 |
| 111.9 | A | 0, 0.03 | 70, -1.62 | 0, 0.00 | 1, -0.01 | 0, 0.00 |
| 114.1 | A | 0, 0.01 | 73, -1.75 | 1, -0.02 | 1, -0.01 | 1, 0.00 |
| 115.4 | A | 0, 0.00 | 70, -1.68 | 1, -0.01 | 0, 0.00 | 2, -0.01 |
| 118.2 | A | 0, 0.03 | 73, -1.81 | 1, -0.01 | 1, -0.01 | 0, 0.00 |
| 118.6 | A | 1, 0.12 | 65, -1.61 | 0, 0.00 | 0, 0.00 | 1, -0.01 |
| 119.8 | A | 0, 0.03 | 72, -1.80 | 1, -0.01 | 0, 0.00 | 1, 0.00 |
| 120.8 | A | 0, 0.00 | 72, -1.79 | 1, -0.02 | 1, -0.01 | 1, 0.00 |
| 123.7 | A | 0, 0.01 | 68, -1.73 | 1, -0.01 | 1, -0.01 | 0, 0.00 |
| 125.0 | A | 0, 0.01 | 73, -1.87 | 1, -0.02 | 1, -0.01 | 0, 0.00 |
| 126.6 | A | 1, 0.05 | 79, -2.08 | 0, 0.00 | 0, -0.01 | 1, -0.01 |
| 129.6 | A | 1, 0.04 | 79, -2.13 | 1, -0.01 | 0, 0.00 | 0, 0.00 |
| 129.9 | A | 0, 0.05 | 75, -2.03 | 0, 0.00 | 0, 0.00 | 1, -0.01 |
| 130.7 | A | 0, 0.01 | 76, -2.04 | 1, -0.01 | 1, -0.01 | 0, 0.00 |
| 133.2 | A | 0, 0.00 | 74, -2.04 | 0, 0.00 | 0, 0.00 | 4, -0.02 |
| 136.9 | A | 2, 0.15 | 77, -2.20 | 0, 0.00 | 0, 0.00 | 2, -0.01 |
| 139.1 | A | 0, 0.01 | 75, -2.19 | 1, -0.01 | 1, -0.01 | 3, -0.02 |
| 140.1 | A | 0, 0.01 | 86, -2.48 | 0, 0.00 | 1, -0.01 | 1, 0.00 |
| 141.7 | A | 0, 0.01 | 66, -1.94 | 1, -0.01 | 1, -0.01 | 1, -0.01 |
| 143.6 | A | 0, 0.02 | 72, -2.18 | 1, -0.02 | 1, -0.01 | 0, 0.00 |
| 144.5 | A | 1, 0.06 | 74, -2.21 | 0, 0.00 | 1, -0.01 | 6, -0.04 |
| 146.6 | A | 0, 0.05 | 72, -2.19 | 0, 0.00 | 0, 0.00 | 0, 0.00 |
| 148.3 | A | 0, 0.01 | 76, -2.35 | 1, -0.01 | 1, -0.01 | 4, -0.03 |
| 149.7 | A | 0, 0.00 | 69, -2.20 | 0, -0.01 | 1, -0.01 | 1, -0.01 |
| 152.3 | A | 0, 0.03 | 89, -2.84 | 0, 0.00 | 0, 0.00 | 1, 0.00 |
| 152.6 | A | 0, 0.03 | 67, -2.01 | 0, -0.01 | 0, 0.00 | 0, 0.00 |
| 156.6 | A | 0, 0.02 | 81, -2.64 | 0, 0.00 | 2, -0.03 | 3, -0.02 |
| 158.2 | A | 0, 0.00 | 79, -2.60 | 0, 0.00 | 1, -0.01 | 1, -0.01 |
| 160.4 | A | 0, 0.01 | 70, -2.37 | 0, 0.00 | 1, -0.01 | 1, 0.00 |
| 161.9 | A | 0, 0.04 | 54, -1.79 | 0, 0.00 | 0, 0.00 | 1, -0.01 |
| 163.4 | A | 0, 0.02 | 80, -2.73 | 0, 0.00 | 1, -0.01 | 1, -0.01 |
| 165.7 | A | 0, 0.04 | 70, -2.46 | 0, 0.00 | 0, 0.00 | 0, 0.00 |
| 167.6 | A | 0, 0.02 | 67, -2.38 | 0, -0.01 | 1, -0.01 | 1, -0.01 |
| 169.5 | A | 0, 0.03 | 66, -2.40 | 0, 0.00 | 0, -0.01 | 1, -0.01 |
| 169.7 | A | 0, 0.00 | 56, -1.71 | 0, 0.00 | 1, -0.01 | 0, 0.00 |
| 174.1 | A | 0, 0.01 | 61, -2.12 | 0, 0.00 | 4, -0.06 | 1, -0.01 |
| 174.4 | A | 1, 0.14 | 54, -2.07 | 0, 0.00 | 1, -0.01 | 1, 0.00 |
| 177.9 | A | 0, 0.04 | 63, -2.19 | 0, 0.00 | 5, -0.08 | 1, -0.01 |
| 182.2 | A | 0, 0.01 | 62, -2.34 | 0, 0.00 | 16, -0.25 | 5, -0.04 |
| 186.6 | A | 0, 0.04 | 57, -2.22 | 0, -0.01 | 3, -0.05 | 0, 0.00 |
| 188.7 | A | 0, 0.03 | 30, -1.13 | 0, 0.00 | 1, -0.01 | 0, 0.00 |
| 190.7 | A | 0, 0.03 | 31, -1.22 | 1, -0.03 | 0, -0.01 | 0, 0.00 |
| 193.4 | A | 0, 0.01 | 46, -1.87 | 1, -0.01 | 4, -0.06 | 0, 0.00 |
| 195.5 | A | 0, 0.00 | 67, -2.81 | 0, 0.00 | 4, -0.06 | 4, -0.04 |
| 198.6 | A | 0, 0.01 | 46, -1.80 | 2, -0.05 | 6, -0.10 | 3, -0.03 |
| 199.4 | A | 0, 0.00 | 45, -1.81 | 2, -0.05 | 0, -0.01 | 1, -0.01 |
| 202.8 | A | 0, 0.03 | 32, -1.33 | 0, -0.01 | 2, -0.03 | 0, 0.00 |
| 204.1 | A | 0, 0.00 | 39, -1.57 | 0, -0.01 | 3, -0.06 | 1, -0.01 |
| 207.8 | A | 0, 0.02 | 37, -1.55 | 0, -0.01 | 1, -0.02 | 0, 0.00 |
| 211.7 | A | 0, 0.01 | 39, -1.68 | 0, 0.00 | 1, -0.01 | 0, 0.00 |
| 218.2 | A | 0, 0.04 | 60, -2.71 | 7, -0.16 | 1, -0.01 | 0, 0.00 |
| 218.9 | A | 0, 0.02 | 39, -1.86 | 0, 0.00 | 1, -0.02 | 0, 0.00 |
| 220.8 | A | 0, 0.06 | 51, -2.16 | 3, -0.06 | 1, -0.02 | 0, 0.00 |
| 228.8 | A | 0, 0.02 | 36, -1.65 | 1, -0.03 | 0, -0.01 | 0, 0.00 |
| 237.0 | A | 0, 0.02 | 62, -3.03 | 0, 0.00 | 29, -0.58 | 0, 0.00 |
| 248.3 | A | 0, 0.00 | 39, -1.96 | 0, 0.00 | 0, 0.00 | 0, 0.00 |
| 263.2 | A | 0, 0.01 | 89, -4.82 | 5, -0.13 | 1, -0.02 | 0, 0.00 |
| 283.1 | A | 0, 0.02 | 49, -2.81 | 2, -0.09 | 43, -1.05 | 5, -0.06 |
| 286.7 | A | 0, 0.01 | 62, -3.67 | 34, -1.00 | 2, -0.04 | 0, 0.00 |
| 300.9 | A | 87, 19.62 | 11, -0.65 | 0, 0.00 | 0, 0.00 | 0, 0.00 |
| 373.2 | A | 91, 25.30 | 8, -0.63 | 0, 0.00 | 0, 0.00 | 0, 0.00 |
| 400.1 | A | 91, 27.17 | 8, -0.69 | 0, 0.00 | 0, 0.00 | 0, 0.00 |

For a small change of mass, or a mode that the element dominates, and unless the mode mixes with a near one of its own symmetry, a shift is close to ω[√(1 − s(1 − m/m′)) − 1], where m and m′ are the two masses and s is the element's share of the kinetic energy. That is exact for a diatomic molecule, and for any mode to first order in the change of mass. For the mode at 400 cm⁻¹ (A) with ⁶Li that is 400.1 × [√(1 − 0.912 × -0.1538) − 1] = 27.15 cm⁻¹, against 27.17 from the whole matrix. The shifts are harmonic, and leave out the change of volume and the disorder of a mixture of isotopes.

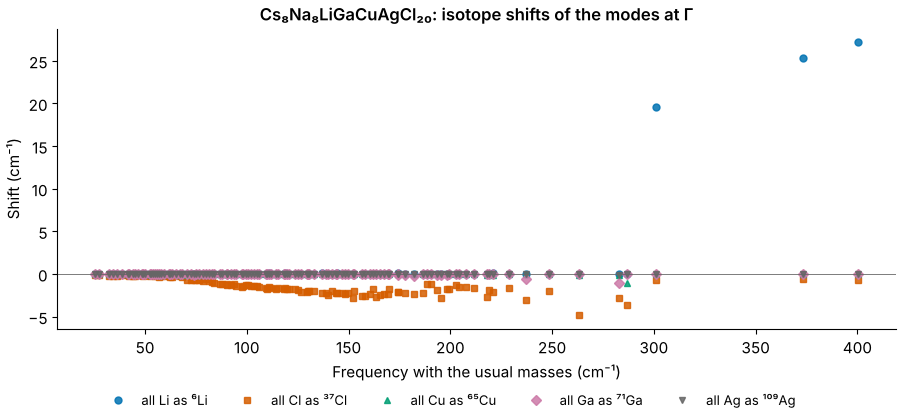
How far each real mode at Γ of polymorph F2 of Cs8Na8LiGaCuAgCl20 moves when all atoms of one element are given another isotope's mass.
